# Permittivity and Born charges: Na4SrTe2F2, polymorph F1

The nominal charges in Na4SrTe2F2 are Na +1, Sr +2, Te -2 and F -1.

The state of this polymorph that was run is F1-1.

## The electrons' response

A steady field polarises the electrons while the nuclei stay where they are. Density-functional perturbation theory gives that response, local fields included, here in r²SCAN in our DFT code, starting from a mesh of 4×3×2 k-points. The cell is the one that was relaxed for the vibrations, in r²SCAN+rVV10, and the axes are its Cartesian ones. The gap in this run is 3.08 eV.

It printed the following, with the sites numbered from 0 in the order F1, F2, F3, F4, Na1, Na2, Na3, Na4, Na5, Na6, Na7, Na8, Sr1, Sr2, Te1, Te2, Te3, Te4.

```
  ε∞ (high-frequency dielectric tensor):
        3.835766    -0.000000     0.000000
       -0.000000     3.899266    -0.000000
        0.000000    -0.000000     4.006167
  Born effective charges Z* (e; rows j = field, columns β = displacement):
    site 0:
        -1.87993   -0.00000    0.00000
        -0.00000   -1.52736    0.00000
         0.00000    0.00000   -1.16851
    site 1:
        -1.87993   -0.00000    0.00000
        -0.00000   -1.52736    0.00000
         0.00000    0.00000   -1.16851
    site 2:
        -1.41596    0.00000    0.00000
         0.00000   -1.47896    0.00000
         0.00000    0.00000   -1.45547
    site 3:
        -1.41596    0.00000    0.00000
         0.00000   -1.47896    0.00000
         0.00000    0.00000   -1.45547
    site 4:
         1.24785    0.00000    0.00000
         0.00000    1.04573   -0.24723
        -0.00000   -0.25500    1.03566
    site 5:
         1.24785    0.00000    0.00000
         0.00000    1.04573    0.24723
         0.00000    0.25500    1.03566
    site 6:
         0.79161    0.00000    0.00000
         0.00000    1.29227    0.00000
         0.00000    0.00000    1.27997
    site 7:
         0.79161    0.00000    0.00000
         0.00000    1.29227    0.00000
         0.00000    0.00000    1.27997
    site 8:
         1.23179    0.00000   -0.00000
         0.00000    1.05593    0.27265
        -0.00000    0.24898    1.02727
    site 9:
         1.23179    0.00000   -0.00000
         0.00000    1.05593   -0.27265
        -0.00000   -0.24898    1.02727
    site 10:
         1.24785   -0.00000   -0.00000
        -0.00000    1.04573    0.24723
        -0.00000    0.25500    1.03566
    site 11:
         1.24785    0.00000    0.00000
         0.00000    1.04573   -0.24723
        -0.00000   -0.25500    1.03566
    site 12:
         2.49167   -0.00000    0.00000
         0.00000    2.37434    0.00000
         0.00000    0.00000    2.44615
    site 13:
         2.49167   -0.00000    0.00000
         0.00000    2.37434    0.00000
         0.00000    0.00000    2.44615
    site 14:
        -1.81003    0.00000    0.00000
         0.00000   -2.00847    0.00000
        -0.00000    0.00000   -1.91069
    site 15:
        -1.81003    0.00000    0.00000
         0.00000   -2.00847    0.00000
        -0.00000   -0.00000   -1.91069
    site 16:
        -1.90486    0.00000    0.00000
         0.00000   -1.79921    0.00000
         0.00000    0.00000   -2.29005
    site 17:
        -1.90486    0.00000    0.00000
         0.00000   -1.79921    0.00000
         0.00000    0.00000   -2.29005
  Z* charge neutrality: 4.354e-2 e pre-enforcement
  solved inside a basis spanned on kpoints, on 10×8×4 k-points, taken by the longest dipole's decay: ε∞ is read to err by 1.5e-2, Z* by 1.0e-1 e
```

From the change between its meshes, our DFT code puts the error of ε∞ at 0.015 and that of the charges at 0.1 e.

The principal values of the electronic permittivity ε∞ are 3.836, 3.899 and 4.006, with a mean of 3.914. Their square roots, 1.959, 1.975 and 2.002, are the refractive indices well below the gap and above the vibrations.

## Born charges

A Born charge Z*(αβ) is the dipole along α that appears for each Å that the atom moves along β, which is also the force along β in a field along α. The charges have to sum to zero over the cell. Our DFT code's raw ones missed that by 0.044 e, which it took off itself. The printed tensors come to the following in e, for one atom of each site:

| Site | Atoms | Mean | Principal values of the symmetric part |
| --- | --- | --- | --- |
| F1 | 2 | -1.525 | -1.88 -1.53 -1.17 |
| F3 | 2 | -1.450 | -1.48 -1.46 -1.42 |
| Na1 | 4 | 1.110 | 0.79 1.25 1.29 |
| Na3 | 2 | 1.121 | 0.79 1.28 1.29 |
| Na5 | 2 | 1.105 | 0.78 1.23 1.30 |
| Sr1 | 2 | 2.437 | 2.37 2.45 2.49 |
| Te1 | 2 | -1.910 | -2.01 -1.91 -1.81 |
| Te3 | 2 | -1.998 | -2.29 -1.90 -1.80 |

The mean Born charges are -1.49 on F (nominally -1), +1.11 on Na (nominally +1), +2.44 on Sr (nominally +2) and -1.95 on Te (nominally -2). A Born charge differs from the ion's own charge because electrons shift along the bonds as their lengths change. The nominal charges are only those assumed for the formula, and needn't be the ions' own.

## The lattice's part

In a slow field the ions move too, along the modes that were calculated for the vibrations at Γ. A mode with the mass-weighted eigenvector e has the dipole p(α) = Σ Z*(αβ) e(β)/√m, summed over the atoms, and adds 4π(e²/4πε₀) p(α) p(β)/(V ω²) to the permittivity, where e²/4πε₀ = 14.400 eV Å.

For the mode that adds most, at 110 cm⁻¹ (B2u), |p|² is 0.29232 e²/amu, ω² is 0.04478 eV/Å²/amu and V is 396.69 Å³. So it adds 4π × 14.400 × 0.29232/(396.69 × 0.04478) = 2.978 to the trace, or 0.993 to the mean. All the real modes that carry a dipole follow.

| cm⁻¹ | Symmetry | Dipole p (e/√amu) | Δε xx | yy | zz | yz | xz | xy | Mean |
| --- | --- | --- | --- | --- | --- | --- | --- | --- | --- |
| 59.9 | B1u | 0.0000 0.0000 0.0584 | 0.000 | 0.000 | 0.118 | 0.000 | 0.000 | 0.000 | 0.039 |
| 59.9 | B3u | -0.0324 0.0000 0.0000 | 0.036 | 0.000 | 0.000 | 0.000 | 0.000 | 0.000 | 0.012 |
| 68.9 | B2u | 0.0000 -0.2103 0.0000 | 0.000 | 1.156 | 0.000 | 0.000 | 0.000 | 0.000 | 0.385 |
| 90.2 | B3u | -0.2682 0.0000 0.0000 | 1.096 | 0.000 | 0.000 | 0.000 | 0.000 | 0.000 | 0.365 |
| 95.6 | B1u | 0.0000 0.0000 -0.0415 | 0.000 | 0.000 | 0.023 | 0.000 | 0.000 | 0.000 | 0.008 |
| 110.4 | B2u | 0.0000 0.5407 0.0000 | 0.000 | 2.978 | 0.000 | 0.000 | 0.000 | 0.000 | 0.993 |
| 116.4 | B1u | 0.0000 0.0000 -0.4571 | 0.000 | 0.000 | 1.912 | 0.000 | 0.000 | 0.000 | 0.637 |
| 120.5 | B1u | 0.0000 0.0000 -0.2534 | 0.000 | 0.000 | 0.548 | 0.000 | 0.000 | 0.000 | 0.183 |
| 121.0 | B3u | -0.4187 0.0000 0.0000 | 1.486 | 0.000 | 0.000 | 0.000 | 0.000 | 0.000 | 0.495 |
| 128.6 | B1u | 0.0000 0.0000 -0.2196 | 0.000 | 0.000 | 0.362 | 0.000 | 0.000 | 0.000 | 0.121 |
| 131.1 | B2u | 0.0000 0.0339 0.0000 | 0.000 | 0.008 | 0.000 | 0.000 | 0.000 | 0.000 | 0.003 |
| 145.1 | B2u | 0.0000 -0.1505 0.0000 | 0.000 | 0.133 | 0.000 | 0.000 | 0.000 | 0.000 | 0.044 |
| 151.8 | B3u | 0.2205 0.0000 0.0000 | 0.262 | 0.000 | 0.000 | 0.000 | 0.000 | 0.000 | 0.087 |
| 158.5 | B1u | 0.0000 0.0000 -0.4075 | 0.000 | 0.000 | 0.820 | 0.000 | 0.000 | 0.000 | 0.273 |
| 193.1 | B1u | 0.0000 0.0000 0.4768 | 0.000 | 0.000 | 0.756 | 0.000 | 0.000 | 0.000 | 0.252 |
| 196.4 | B3u | 0.5246 0.0000 0.0000 | 0.885 | 0.000 | 0.000 | 0.000 | 0.000 | 0.000 | 0.295 |
| 201.3 | B2u | 0.0000 -0.6332 0.0000 | 0.000 | 1.227 | 0.000 | 0.000 | 0.000 | 0.000 | 0.409 |
| 203.3 | B2u | 0.0000 0.1475 0.0000 | 0.000 | 0.065 | 0.000 | 0.000 | 0.000 | 0.000 | 0.022 |
| 238.6 | B1u | 0.0000 0.0000 0.2842 | 0.000 | 0.000 | 0.176 | 0.000 | 0.000 | 0.000 | 0.059 |
| 243.6 | B2u | 0.0000 0.1676 0.0000 | 0.000 | 0.059 | 0.000 | 0.000 | 0.000 | 0.000 | 0.020 |
| 262.9 | B3u | 0.7127 0.0000 0.0000 | 0.911 | 0.000 | 0.000 | 0.000 | 0.000 | 0.000 | 0.304 |
| 267.1 | B2u | 0.0000 0.4565 0.0000 | 0.000 | 0.362 | 0.000 | 0.000 | 0.000 | 0.000 | 0.121 |
| 282.3 | B1u | 0.0000 0.0000 -0.5289 | 0.000 | 0.000 | 0.435 | 0.000 | 0.000 | 0.000 | 0.145 |
| 290.2 | B3u | -0.4587 0.0000 0.0000 | 0.310 | 0.000 | 0.000 | 0.000 | 0.000 | 0.000 | 0.103 |
| 309.1 | B2u | 0.0000 -0.3855 0.0000 | 0.000 | 0.193 | 0.000 | 0.000 | 0.000 | 0.000 | 0.064 |

With ε∞, the static permittivity is:

```
 8.823   0.000   0.000
 0.000  10.081   0.000
 0.000   0.000   9.158
```

Its principal values are 8.82, 9.16 and 10.08, with a mean of 9.35, of which the lattice gives 58%. It is the value at fixed cell shape, harmonic and at 0 K.

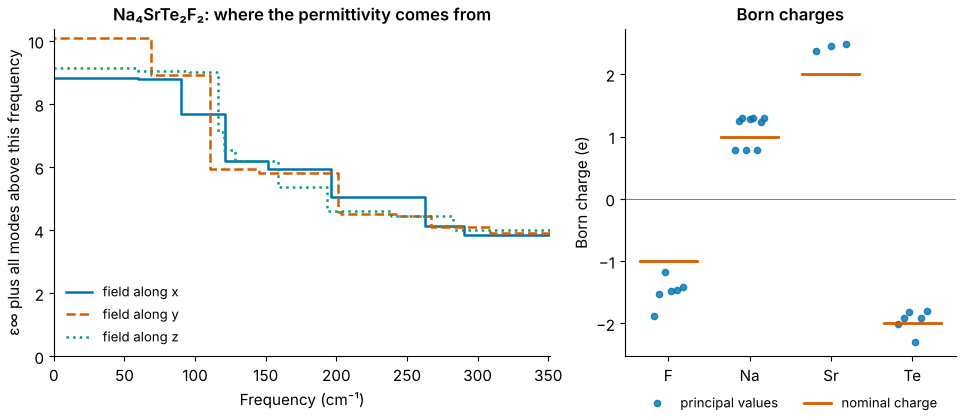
Left: the diagonal entries of the permittivity of polymorph F1 of Na4SrTe2F2, as ε∞ plus what each real polar mode adds, summed from the highest mode down, so that they reach the static values at zero frequency. Right: the three principal values of the Born charge of each site, by element.

## Longitudinal modes

A long longitudinal wave of polarisation carries its own field, which stiffens it. For a wave along the unit vector q, the dynamical matrix gains 4π(e²/4πε₀) (q·p)(q·p)′/(V q·ε∞·q) between any two polar modes. The table has the polar modes' frequencies in cm⁻¹, in order, without that field and for waves along each axis. A row needn't be one mode throughout, since the field mixes them.

| No field | q along x | q along y | q along z |
| --- | --- | --- | --- |
| 59.9 | 59.9 | 59.9 | 59.9 |
| 59.9 | 60.0 | 59.9 | 60.2 |
| 68.9 | 68.9 | 72.3 | 68.9 |
| 90.2 | 94.7 | 90.2 | 90.2 |
| 95.6 | 95.6 | 95.6 | 95.7 |
| 110.4 | 110.4 | 116.4 | 110.4 |
| 116.4 | 116.4 | 120.5 | 119.3 |
| 120.5 | 120.5 | 121.0 | 121.0 |
| 121.0 | 128.6 | 128.6 | 126.0 |
| 128.6 | 131.1 | 130.0 | 131.1 |
| 131.1 | 132.8 | 132.2 | 137.0 |
| 145.1 | 145.1 | 147.9 | 145.1 |
| 151.8 | 155.6 | 151.8 | 151.8 |
| 158.5 | 158.5 | 158.5 | 169.7 |
| 193.1 | 193.1 | 193.1 | 196.4 |
| 196.4 | 201.3 | 196.4 | 201.3 |
| 201.3 | 203.3 | 203.2 | 203.3 |
| 203.3 | 210.9 | 226.5 | 212.7 |
| 238.6 | 238.6 | 238.6 | 243.6 |
| 243.6 | 243.6 | 245.8 | 245.3 |
| 262.9 | 267.1 | 262.9 | 262.9 |
| 267.1 | 279.9 | 282.3 | 267.1 |
| 282.3 | 282.3 | 283.1 | 290.2 |
| 290.2 | 309.1 | 290.2 | 306.5 |
| 309.1 | 325.3 | 325.3 | 309.1 |

The Lyddane–Sachs–Teller relation checks the bookkeeping: the product of the squared frequencies with the field, over that without it, has to equal ε(0)/ε∞ along q. Along x the product is 2.300, and 8.823/3.836 = 2.300. Along y the product is 2.585, and 10.081/3.899 = 2.585. Along z the product is 2.286, and 9.158/4.006 = 2.286.

Over all directions the highest polar vibration reaches 325 cm⁻¹, against 309 without the field.

## Error bars

The response was calculated again on the same structure in HSE06, from a mesh of 4×3×1, to see how much rests on the functional. That run printed:

```
  ε∞ (high-frequency dielectric tensor):
        3.848923    -0.000000     0.000000
       -0.000000     3.908264     0.000000
        0.000000     0.000000     4.006658
  Born effective charges Z* (e; rows j = field, columns β = displacement):
    site 0:
        -1.88388    0.00000    0.00000
        -0.00000   -1.55432    0.00000
         0.00000    0.00000   -1.18525
    site 1:
        -1.88388    0.00000    0.00000
        -0.00000   -1.55432   -0.00000
         0.00000    0.00000   -1.18525
    site 2:
        -1.44871    0.00000    0.00000
        -0.00000   -1.49985    0.00000
         0.00000    0.00000   -1.48730
    site 3:
        -1.44871    0.00000    0.00000
        -0.00000   -1.49985   -0.00000
        -0.00000   -0.00000   -1.48730
    site 4:
         1.27274    0.00000    0.00000
         0.00000    1.05483   -0.26048
        -0.00000   -0.26819    1.05050
    site 5:
         1.27274    0.00000    0.00000
         0.00000    1.05483    0.26048
         0.00000    0.26819    1.05050
    site 6:
         0.79182    0.00000   -0.00000
         0.00000    1.31240    0.00000
         0.00000    0.00000    1.30747
    site 7:
         0.79182    0.00000   -0.00000
         0.00000    1.31240    0.00000
         0.00000    0.00000    1.30747
    site 8:
         1.25820    0.00000   -0.00000
        -0.00000    1.06082    0.28734
         0.00000    0.26584    1.04067
    site 9:
         1.25820    0.00000   -0.00000
         0.00000    1.06082   -0.28734
        -0.00000   -0.26584    1.04067
    site 10:
         1.27274   -0.00000   -0.00000
        -0.00000    1.05483    0.26048
        -0.00000    0.26819    1.05050
    site 11:
         1.27274    0.00000    0.00000
         0.00000    1.05483   -0.26048
        -0.00000   -0.26819    1.05050
    site 12:
         2.48899    0.00000    0.00000
        -0.00000    2.41937    0.00000
         0.00000    0.00000    2.46431
    site 13:
         2.48899    0.00000    0.00000
        -0.00000    2.41937    0.00000
         0.00000    0.00000    2.46431
    site 14:
        -1.83132    0.00000    0.00000
         0.00000   -2.02585    0.00000
         0.00000    0.00000   -1.93767
    site 15:
        -1.83132   -0.00000   -0.00000
         0.00000   -2.02585    0.00000
         0.00000    0.00000   -1.93767
    site 16:
        -1.92058   -0.00000    0.00000
         0.00000   -1.82223    0.00000
         0.00000    0.00000   -2.30324
    site 17:
        -1.92058   -0.00000    0.00000
         0.00000   -1.82223    0.00000
         0.00000    0.00000   -2.30324
  Z* charge neutrality: 7.447e-2 e pre-enforcement
  solved inside a basis spanned on kpoints, on 8×6×4 k-points, which do not settle them: ε∞ is read to err by 3.7e-2, Z* by 1.7e-1 e
```

Its mean ε∞ is 3.9213, and its Born charges differ from the first run's by at most 0.046 e. Our DFT code puts this run's own error in ε∞ at 0.037, which is more than the difference, so the difference means little.

The mean of ε∞ is 3.91 ± 0.02. Worked out again, it changes by 0.015 with ε∞ raised by the program's estimate of its error. With the field's response in HSE06 instead it is 3.92, which the error bar leaves out.

The mean static permittivity is 9.35 ± 0.45. Worked out again, it changes by 0.013 with every frequency raised by 0.10%, as the tests moved the first frozen mode, with its noise added in quadrature; by 0.445 with the Born charges raised by the program's estimate of their error; by 0.015 with ε∞ raised by the program's estimate of its error. In quadrature those give 0.446. With the field's response in HSE06 instead it is 9.50, which the error bar leaves out.

The error bars are numerical, and rounded up. They leave out the functional's own error, which is usually the larger, and all effects of temperature.

```
Our DFT code, r²SCAN, ε∞ and the Born charges: 18 atoms (Cmcm at rest), 4×3×2 k-points, 500 eV, 79 s on one NVIDIA H100 GPU
Our DFT code, HSE06, ε∞ and the Born charges: 18 atoms (Cmcm at rest), 4×3×1 k-points, 500 eV, 17.9 min on one NVIDIA H100 GPU
```

## Limits

The static value is harmonic, at 0 K and fixed cell shape, and leaves out any conduction by ions or electrons.
